# Valence photoemission: KLuBr4, polymorph S2

The nominal charges in KLuBr4 are K +1, Lu +3 and Br -1.

An X-ray ejects a valence electron from close to a nucleus, where its orbital is much as in the free atom. So the spectrum is the density of filled states, with each element's s, p, d and f parts weighted by that atomic shell's cross-section: I(E) = Σ (σ/s) × D(E), with s the share that is explained below. The weights fall at different rates as the photons harden, so two photon energies tell the orbitals apart.

The states are from r²SCAN, at a cutoff of 500 eV, on the structure that r²SCAN+rVV10 relaxed, and are repeated in LAK, a meta-GGA of another design, for an error bar. Their energies are Kohn–Sham levels, which put localised bands at too small a binding energy. Spin–orbit splitting, satellites, lifetimes and the angle of emission are left out. Spectra are broadened to 0.6 eV at half height.

A cross-section is for a whole electron, while D(E) counts only the part of each state that lies inside the atoms' spheres. So each cross-section is divided by the share of the free atom's orbital that lies inside the same sphere. That is rough where the share is small, as for a cation's empty outer shells.

Nothing bound by more than 34 eV is shown.

Polymorph S2 has the space group P21/c and 24 atoms in its cell.

For reference, K2LuBr5 and LuBr3 are relaxed in the same way and put through the same calculation. They made up the lowest mixture of competing phases at 0 K in the learned potential of the structure search. DFT may favour another mixture, so a sample that split could hold other phases, with other spectra.

The cross-sections are calculated for free atoms in their ground configurations, in the Hartree–Fock–Slater model, without relativity. For each electron of a shell l they are σ = (4π²αω/3)[l R(l − 1)² + (l + 1) R(l + 1)²]/(2l + 1), with R the radial dipole integral to the continuum. Each orbital is given the cross-section of the element's outermost shell of that kind. Where the filled s or p shell beneath is in the valence too, states within 6 eV of that deep band's peak are given the deep shell's cross-section instead. A d or f part with no such shell in the valence is mostly the neighbours' tails, and gets no weight.

| Shell | Level in the free atom (eV) | Barns per electron at 1.5 keV | Barns per electron at 6 keV | Radius set for the sphere (Å) | Share inside it |
| --- | --- | --- | --- | --- | --- |
| K 4s | -4.2 | 92.7 | 3.65 | 1.45 | 0.0918 |
| K 3s | -40.2 | 1890 | 75.2 | 1.45 | 0.992 |
| K 4p | -2.7 | 19.1 | 0.226 | 1.45 | 0.0236 |
| K 3p | -23.6 | 799 | 9.34 | 1.45 | 0.975 |
| Br 4s | -23.4 | 1240 | 75.1 | 1.2 | 0.854 |
| Br 4p | -11.2 | 868 | 23.5 | 1.2 | 0.684 |
| Lu 6s | -5.7 | 204 | 15.5 | 1.45 | 0.202 |
| Lu 6p | -3.1 | 86.6 | 5.57 | 1.45 | 0.0512 |
| Lu 5p | -34.9 | 2190 | 141 | 1.45 | 0.984 |
| Lu 5d | -5.3 | 940 | 26.9 | 1.45 | 0.724 |
| Lu 4f | -24.7 | 6690 | 36.2 | 1.45 | 0.999 |
| K 3d | -1.8 | 2.96 | 0.00784 | 1.45 | 0.185 |

## KLuBr4, polymorph S2

In r²SCAN, on a 4×4×2 mesh, the highest filled level is at -0.8343 eV. The settings and the last cycles are below, and then, as a sample of VASP's projections, those of the highest filled band at the first k-point. The atoms are 4 K, 16 Br, 4 Lu, in that order.

```
ENCUT = 500
ISMEAR = 0
SIGMA = 0.03
METAGGA = R2SCAN
LORBIT = 1
RWIGS = 1.45 1.2 1.45

       N       E                     dE             d eps       ncg     rms          rms(c)
DAV:   7    -0.447896105122E+03   -0.23153E-03   -0.20893E-04  7485   0.781E-02    0.175E-02
DAV:   8    -0.447896085773E+03    0.19349E-04   -0.91139E-05  5370   0.473E-02
   1 F= -.44789609E+03 E0= -.44789609E+03  d E =-.231945E-51

band   124 # energy   -0.83428639 # occ.  2.00000000
ion      s     py     pz     px    dxy    dyz    dz2    dxz  x2-y2  fy3x2   fxyz   fyz2    fz3   fxz2   fzx2    fx3    tot
    1  0.000  0.000  0.000  0.000  0.000  0.000  0.000  0.000  0.000  0.000  0.000  0.000  0.000  0.000  0.000  0.000  0.001
    2  0.000  0.000  0.000  0.000  0.000  0.000  0.000  0.000  0.000  0.000  0.000  0.000  0.000  0.000  0.000  0.000  0.001
    3  0.000  0.000  0.000  0.000  0.000  0.000  0.000  0.000  0.000  0.000  0.000  0.000  0.000  0.000  0.000  0.000  0.001
    4  0.000  0.000  0.000  0.000  0.000  0.000  0.000  0.000  0.000  0.000  0.000  0.000  0.000  0.000  0.000  0.000  0.001
    5  0.000  0.012  0.000  0.004  0.000  0.000  0.000  0.000  0.000  0.000  0.000  0.000  0.000  0.000  0.000  0.000  0.016
    6  0.000  0.026  0.001  0.010  0.000  0.000  0.000  0.000  0.000  0.000  0.000  0.000  0.000  0.000  0.000  0.000  0.037
    7  0.000  0.012  0.000  0.004  0.000  0.000  0.000  0.000  0.000  0.000  0.000  0.000  0.000  0.000  0.000  0.000  0.016
    8  0.000  0.026  0.001  0.010  0.000  0.000  0.000  0.000  0.000  0.000  0.000  0.000  0.000  0.000  0.000  0.000  0.037
    9  0.000  0.026  0.001  0.010  0.000  0.000  0.000  0.000  0.000  0.000  0.000  0.000  0.000  0.000  0.000  0.000  0.037
   10  0.000  0.012  0.000  0.004  0.000  0.000  0.000  0.000  0.000  0.000  0.000  0.000  0.000  0.000  0.000  0.000  0.016
   11  0.000  0.026  0.001  0.010  0.000  0.000  0.000  0.000  0.000  0.000  0.000  0.000  0.000  0.000  0.000  0.000  0.037
   12  0.000  0.012  0.000  0.004  0.000  0.000  0.000  0.000  0.000  0.000  0.000  0.000  0.000  0.000  0.000  0.000  0.016
   13  0.000  0.004  0.000  0.014  0.000  0.000  0.000  0.000  0.000  0.000  0.000  0.000  0.000  0.000  0.000  0.000  0.018
   14  0.000  0.083  0.001  0.000  0.000  0.000  0.000  0.000  0.000  0.000  0.000  0.000  0.000  0.000  0.000  0.000  0.084
   15  0.000  0.004  0.000  0.014  0.000  0.000  0.000  0.000  0.000  0.000  0.000  0.000  0.000  0.000  0.000  0.000  0.018
   16  0.000  0.083  0.001  0.000  0.000  0.000  0.000  0.000  0.000  0.000  0.000  0.000  0.000  0.000  0.000  0.000  0.084
   17  0.000  0.083  0.001  0.000  0.000  0.000  0.000  0.000  0.000  0.000  0.000  0.000  0.000  0.000  0.000  0.000  0.084
   18  0.000  0.004  0.000  0.014  0.000  0.000  0.000  0.000  0.000  0.000  0.000  0.000  0.000  0.000  0.000  0.000  0.018
   19  0.000  0.083  0.001  0.000  0.000  0.000  0.000  0.000  0.000  0.000  0.000  0.000  0.000  0.000  0.000  0.000  0.084
   20  0.000  0.004  0.000  0.014  0.000  0.000  0.000  0.000  0.000  0.000  0.000  0.000  0.000  0.000  0.000  0.000  0.018
   21  0.000  0.000  0.000  0.000  0.000  0.000  0.000  0.001  0.000  0.001  0.000  0.000  0.002  0.001  0.000  0.000  0.007
   22  0.000  0.000  0.000  0.000  0.000  0.000  0.000  0.001  0.000  0.001  0.000  0.000  0.002  0.001  0.000  0.000  0.007
   23  0.000  0.000  0.000  0.000  0.000  0.000  0.000  0.001  0.000  0.001  0.000  0.000  0.002  0.001  0.000  0.000  0.007
   24  0.000  0.000  0.000  0.000  0.000  0.000  0.000  0.001  0.000  0.001  0.000  0.000  0.002  0.001  0.000  0.000  0.007
tot    0.000  0.499  0.010  0.111  0.001  0.002  0.001  0.006  0.001  0.003  0.000  0.001  0.006  0.005  0.000  0.001  0.648
```

In LAK, on a 4×4×2 mesh, the highest filled level is at -0.8228 eV. The settings and the last cycles are below, and then, as a sample of VASP's projections, those of the highest filled band at the first k-point. The atoms are 4 K, 16 Br, 4 Lu, in that order.

```
ENCUT = 500
ISMEAR = 0
SIGMA = 0.03
METAGGA = LAK
LORBIT = 1
RWIGS = 1.45 1.2 1.45

       N       E                     dE             d eps       ncg     rms          rms(c)
DAV:   8     0.447114689144E+03   -0.44776E-04   -0.45339E-05  4695   0.290E-02    0.575E-03
DAV:   9     0.447114673088E+03   -0.16057E-04   -0.15206E-05  3630   0.265E-02
   1 F= 0.44711467E+03 E0= 0.44711467E+03  d E =-.322547E-46

band   124 # energy   -0.82279943 # occ.  2.00000000
ion      s     py     pz     px    dxy    dyz    dz2    dxz  x2-y2  fy3x2   fxyz   fyz2    fz3   fxz2   fzx2    fx3    tot
    1  0.000  0.000  0.000  0.000  0.000  0.000  0.000  0.000  0.000  0.000  0.000  0.000  0.000  0.000  0.000  0.000  0.001
    2  0.000  0.000  0.000  0.000  0.000  0.000  0.000  0.000  0.000  0.000  0.000  0.000  0.000  0.000  0.000  0.000  0.001
    3  0.000  0.000  0.000  0.000  0.000  0.000  0.000  0.000  0.000  0.000  0.000  0.000  0.000  0.000  0.000  0.000  0.001
    4  0.000  0.000  0.000  0.000  0.000  0.000  0.000  0.000  0.000  0.000  0.000  0.000  0.000  0.000  0.000  0.000  0.001
    5  0.000  0.010  0.000  0.003  0.000  0.000  0.000  0.000  0.000  0.000  0.000  0.000  0.000  0.000  0.000  0.000  0.014
    6  0.000  0.025  0.001  0.010  0.000  0.000  0.000  0.000  0.000  0.000  0.000  0.000  0.000  0.000  0.000  0.000  0.036
    7  0.000  0.010  0.000  0.003  0.000  0.000  0.000  0.000  0.000  0.000  0.000  0.000  0.000  0.000  0.000  0.000  0.014
    8  0.000  0.025  0.001  0.010  0.000  0.000  0.000  0.000  0.000  0.000  0.000  0.000  0.000  0.000  0.000  0.000  0.036
    9  0.000  0.025  0.001  0.010  0.000  0.000  0.000  0.000  0.000  0.000  0.000  0.000  0.000  0.000  0.000  0.000  0.036
   10  0.000  0.010  0.000  0.003  0.000  0.000  0.000  0.000  0.000  0.000  0.000  0.000  0.000  0.000  0.000  0.000  0.014
   11  0.000  0.025  0.001  0.010  0.000  0.000  0.000  0.000  0.000  0.000  0.000  0.000  0.000  0.000  0.000  0.000  0.036
   12  0.000  0.010  0.000  0.003  0.000  0.000  0.000  0.000  0.000  0.000  0.000  0.000  0.000  0.000  0.000  0.000  0.014
   13  0.000  0.003  0.000  0.013  0.000  0.000  0.000  0.000  0.000  0.000  0.000  0.000  0.000  0.000  0.000  0.000  0.016
   14  0.000  0.086  0.001  0.000  0.000  0.000  0.000  0.000  0.000  0.000  0.000  0.000  0.000  0.000  0.000  0.000  0.088
   15  0.000  0.003  0.000  0.013  0.000  0.000  0.000  0.000  0.000  0.000  0.000  0.000  0.000  0.000  0.000  0.000  0.016
   16  0.000  0.086  0.001  0.000  0.000  0.000  0.000  0.000  0.000  0.000  0.000  0.000  0.000  0.000  0.000  0.000  0.088
   17  0.000  0.086  0.001  0.000  0.000  0.000  0.000  0.000  0.000  0.000  0.000  0.000  0.000  0.000  0.000  0.000  0.088
   18  0.000  0.003  0.000  0.013  0.000  0.000  0.000  0.000  0.000  0.000  0.000  0.000  0.000  0.000  0.000  0.000  0.016
   19  0.000  0.086  0.001  0.000  0.000  0.000  0.000  0.000  0.000  0.000  0.000  0.000  0.000  0.000  0.000  0.000  0.088
   20  0.000  0.003  0.000  0.013  0.000  0.000  0.000  0.000  0.000  0.000  0.000  0.000  0.000  0.000  0.000  0.000  0.016
   21  0.000  0.000  0.000  0.000  0.000  0.000  0.000  0.001  0.000  0.001  0.000  0.000  0.002  0.001  0.000  0.000  0.007
   22  0.000  0.000  0.000  0.000  0.000  0.000  0.000  0.001  0.000  0.001  0.000  0.000  0.002  0.001  0.000  0.000  0.007
   23  0.000  0.000  0.000  0.000  0.000  0.000  0.000  0.001  0.000  0.001  0.000  0.000  0.002  0.001  0.000  0.000  0.007
   24  0.000  0.000  0.000  0.000  0.000  0.000  0.000  0.001  0.000  0.001  0.000  0.000  0.002  0.001  0.000  0.000  0.007
tot    0.000  0.503  0.010  0.103  0.001  0.002  0.001  0.006  0.001  0.003  0.000  0.001  0.006  0.005  0.000  0.001  0.643
```

The filled states of r²SCAN, per eV and atom, summed from VASP's projections with a Gaussian of standard deviation 0.15 eV, and the two spectra in barns per eV and atom, are below. Rows with next to no filled states are left out.

| Binding energy (eV) | K s | K p | Br s | Br p | Lu s | Lu p | Lu d | Lu f | At 1.5 keV | At 6 keV |
| --- | --- | --- | --- | --- | --- | --- | --- | --- | --- | --- |
| -0.4 | 0.000 | 0.000 | 0.000 | 0.001 | 0.000 | 0.000 | 0.000 | 0.000 | 48.9 | 1.25 |
| -0.2 | 0.000 | 0.000 | 0.000 | 0.038 | 0.000 | 0.000 | 0.000 | 0.001 | 218 | 5.61 |
| 0.0 | 0.000 | 0.001 | 0.000 | 0.347 | 0.000 | 0.001 | 0.003 | 0.005 | 589 | 15.2 |
| 0.2 | 0.000 | 0.002 | 0.001 | 0.890 | 0.001 | 0.003 | 0.009 | 0.013 | 1020 | 26.3 |
| 0.4 | 0.001 | 0.003 | 0.002 | 0.984 | 0.001 | 0.005 | 0.013 | 0.016 | 1280 | 32.9 |
| 0.6 | 0.001 | 0.003 | 0.002 | 0.943 | 0.001 | 0.006 | 0.018 | 0.018 | 1360 | 34.8 |
| 0.8 | 0.001 | 0.003 | 0.003 | 0.943 | 0.001 | 0.009 | 0.023 | 0.019 | 1350 | 34.7 |
| 1.0 | 0.001 | 0.003 | 0.003 | 0.911 | 0.002 | 0.013 | 0.025 | 0.020 | 1290 | 33.3 |
| 1.2 | 0.001 | 0.003 | 0.003 | 0.749 | 0.002 | 0.013 | 0.032 | 0.017 | 1190 | 30.9 |
| 1.4 | 0.001 | 0.003 | 0.004 | 0.706 | 0.002 | 0.013 | 0.052 | 0.015 | 1110 | 29 |
| 1.6 | 0.001 | 0.003 | 0.004 | 0.696 | 0.004 | 0.012 | 0.057 | 0.014 | 1050 | 27.5 |
| 1.8 | 0.001 | 0.003 | 0.004 | 0.607 | 0.004 | 0.011 | 0.049 | 0.012 | 976 | 25.7 |
| 2.0 | 0.001 | 0.002 | 0.003 | 0.567 | 0.003 | 0.010 | 0.051 | 0.012 | 922 | 24.2 |
| 2.2 | 0.001 | 0.002 | 0.002 | 0.589 | 0.003 | 0.012 | 0.055 | 0.013 | 870 | 22.8 |
| 2.4 | 0.001 | 0.002 | 0.002 | 0.518 | 0.002 | 0.013 | 0.045 | 0.013 | 744 | 19.3 |
| 2.6 | 0.000 | 0.001 | 0.002 | 0.273 | 0.004 | 0.008 | 0.020 | 0.010 | 623 | 14.6 |
| 2.8 | 0.000 | 0.001 | 0.004 | 0.162 | 0.013 | 0.002 | 0.006 | 0.017 | 1140 | 15.1 |
| 3.0 | 0.000 | 0.001 | 0.008 | 0.269 | 0.031 | 0.001 | 0.007 | 0.075 | 4390 | 32.5 |
| 3.2 | 0.000 | 0.001 | 0.006 | 0.232 | 0.028 | 0.001 | 0.006 | 1.034 | 13100 | 78.3 |
| 3.4 | 0.000 | 0.000 | 0.002 | 0.104 | 0.009 | 0.001 | 0.001 | 5.058 | 22600 | 127 |
| 3.6 | 0.000 | 0.000 | 0.001 | 0.060 | 0.003 | 0.000 | 0.000 | 4.521 | 21600 | 119 |
| 3.8 | 0.000 | 0.000 | 0.000 | 0.011 | 0.001 | 0.000 | 0.000 | 0.720 | 11300 | 61.9 |
| 4.0 | 0.000 | 0.000 | 0.000 | 0.000 | 0.000 | 0.000 | 0.000 | 0.020 | 3200 | 17.5 |
| 11.4 | 0.000 | 0.002 | 0.000 | 0.000 | 0.000 | 0.000 | 0.000 | 0.000 | 95.6 | 1.33 |
| 11.6 | 0.000 | 0.112 | 0.004 | 0.000 | 0.000 | 0.000 | 0.000 | 0.000 | 407 | 5.63 |
| 11.8 | 0.000 | 1.197 | 0.032 | 0.000 | 0.000 | 0.000 | 0.000 | 0.000 | 946 | 12.9 |
| 12.0 | 0.000 | 2.342 | 0.051 | 0.001 | 0.000 | 0.000 | 0.000 | 0.000 | 1200 | 16.2 |
| 12.2 | 0.000 | 0.832 | 0.015 | 0.000 | 0.000 | 0.000 | 0.000 | 0.000 | 827 | 11.2 |
| 12.4 | 0.000 | 0.053 | 0.001 | 0.000 | 0.000 | 0.000 | 0.000 | 0.000 | 327 | 5.11 |
| 12.6 | 0.000 | 0.001 | 0.004 | 0.000 | 0.000 | 0.000 | 0.000 | 0.000 | 171 | 7.19 |
| 12.8 | 0.000 | 0.004 | 0.108 | 0.000 | 0.000 | 0.001 | 0.001 | 0.000 | 404 | 23.5 |
| 13.0 | 0.000 | 0.024 | 0.639 | 0.000 | 0.001 | 0.004 | 0.003 | 0.001 | 857 | 50.6 |
| 13.2 | 0.000 | 0.039 | 1.051 | 0.001 | 0.002 | 0.007 | 0.005 | 0.001 | 1130 | 66.9 |
| 13.4 | 0.000 | 0.020 | 0.591 | 0.000 | 0.001 | 0.004 | 0.002 | 0.001 | 1070 | 63.7 |
| 13.6 | 0.000 | 0.006 | 0.545 | 0.001 | 0.001 | 0.004 | 0.003 | 0.001 | 1030 | 61.5 |
| 13.8 | 0.000 | 0.007 | 0.952 | 0.001 | 0.001 | 0.007 | 0.005 | 0.001 | 1060 | 63.4 |
| 14.0 | 0.000 | 0.005 | 0.628 | 0.001 | 0.003 | 0.004 | 0.002 | 0.000 | 867 | 51.9 |
| 14.2 | 0.000 | 0.002 | 0.284 | 0.001 | 0.003 | 0.001 | 0.000 | 0.000 | 498 | 29.9 |
| 14.4 | 0.000 | 0.000 | 0.055 | 0.000 | 0.001 | 0.000 | 0.000 | 0.000 | 198 | 11.9 |
| 14.6 | 0.000 | 0.000 | 0.002 | 0.000 | 0.000 | 0.000 | 0.000 | 0.000 | 51.7 | 3.11 |
| 25.8 | 0.000 | 0.000 | 0.000 | 0.000 | 0.000 | 0.001 | 0.000 | 0.000 | 193 | 12.5 |
| 26.0 | 0.000 | 0.000 | 0.000 | 0.000 | 0.000 | 0.066 | 0.000 | 0.000 | 916 | 59.1 |
| 26.2 | 0.000 | 0.000 | 0.001 | 0.001 | 0.000 | 0.962 | 0.000 | 0.000 | 2360 | 152 |
| 26.4 | 0.000 | 0.000 | 0.004 | 0.002 | 0.000 | 2.493 | 0.000 | 0.000 | 3310 | 213 |
| 26.6 | 0.000 | 0.000 | 0.002 | 0.001 | 0.000 | 1.152 | 0.000 | 0.000 | 2520 | 162 |
| 26.8 | 0.000 | 0.000 | 0.000 | 0.000 | 0.000 | 0.095 | 0.000 | 0.000 | 1040 | 67.2 |
| 27.0 | 0.000 | 0.000 | 0.000 | 0.000 | 0.000 | 0.001 | 0.000 | 0.000 | 234 | 15.1 |
| 28.8 | 0.004 | 0.000 | 0.000 | 0.000 | 0.000 | 0.000 | 0.000 | 0.000 | 145 | 5.77 |
| 29.0 | 0.125 | 0.000 | 0.000 | 0.000 | 0.000 | 0.000 | 0.000 | 0.000 | 487 | 19.3 |
| 29.2 | 0.693 | 0.000 | 0.000 | 0.000 | 0.000 | 0.000 | 0.000 | 0.000 | 880 | 35 |
| 29.4 | 0.648 | 0.000 | 0.000 | 0.000 | 0.000 | 0.000 | 0.000 | 0.000 | 860 | 34.2 |
| 29.6 | 0.102 | 0.000 | 0.000 | 0.000 | 0.000 | 0.000 | 0.000 | 0.000 | 454 | 18.1 |
| 29.8 | 0.003 | 0.000 | 0.000 | 0.000 | 0.000 | 0.000 | 0.000 | 0.000 | 129 | 5.14 |

The peaks at 1.5 keV are below. A peak's place in LAK is the energy that has the same share of the electrons above it.

| Phase | Binding energy (eV) | In LAK (eV) | Height (b/eV per atom) | Made of |
| --- | --- | --- | --- | --- |
| S2 | 0.7 ± <0.1 | 0.7 | 1360 | Br p 88% |
| S2 | 3.5 ± 0.1 | 3.6 | 23800 | Lu f 99% |
| S2 | 12.0 ± 0.1 | 12.1 | 1200 | K p 96% |
| S2 | 13.2 ± <0.1 | 13.2 | 1130 | Br s 96% |
| S2 | 26.4 ± 0.1 | 26.3 | 3310 | Lu p 100% |
| S2 | 29.3 ± 0.4 | 29.7 | 940 | K s 100% |

## K2LuBr5, a competing phase

In r²SCAN, on a 4×3×2 mesh, the highest filled level is at 0.1596 eV. The settings and the last cycles are below, and then, as a sample of VASP's projections, those of the highest filled band at the first k-point. The atoms are 8 K, 20 Br, 4 Lu, in that order.

```
ENCUT = 500
ISMEAR = 0
SIGMA = 0.03
METAGGA = R2SCAN
LORBIT = 1
RWIGS = 1.45 1.2 1.45

       N       E                     dE             d eps       ncg     rms          rms(c)
DAV:   7    -0.550905899119E+03   -0.13320E-03   -0.98577E-05  4310   0.755E-02    0.114E-02
DAV:   8    -0.550905924392E+03   -0.25273E-04   -0.72794E-05  3800   0.329E-02
   1 F= -.55090592E+03 E0= -.55090592E+03  d E =-.283524E-15

band   156 # energy    0.12485463 # occ.  2.00000000
ion      s     py     pz     px    dxy    dyz    dz2    dxz  x2-y2  fy3x2   fxyz   fyz2    fz3   fxz2   fzx2    fx3    tot
    1  0.000  0.000  0.000  0.000  0.000  0.000  0.000  0.000  0.000  0.000  0.000  0.000  0.000  0.000  0.000  0.000  0.000
    2  0.000  0.000  0.000  0.000  0.000  0.000  0.000  0.000  0.000  0.000  0.000  0.000  0.000  0.000  0.000  0.000  0.000
    3  0.000  0.000  0.000  0.000  0.000  0.000  0.000  0.000  0.000  0.000  0.000  0.000  0.000  0.000  0.000  0.000  0.000
    4  0.000  0.000  0.000  0.000  0.000  0.000  0.000  0.000  0.000  0.000  0.000  0.000  0.000  0.000  0.000  0.000  0.000
    5  0.000  0.000  0.000  0.000  0.000  0.000  0.000  0.000  0.000  0.000  0.000  0.000  0.000  0.000  0.000  0.000  0.000
    6  0.000  0.000  0.000  0.000  0.000  0.000  0.000  0.000  0.000  0.000  0.000  0.000  0.000  0.000  0.000  0.000  0.000
    7  0.000  0.000  0.000  0.000  0.000  0.000  0.000  0.000  0.000  0.000  0.000  0.000  0.000  0.000  0.000  0.000  0.000
    8  0.000  0.000  0.000  0.000  0.000  0.000  0.000  0.000  0.000  0.000  0.000  0.000  0.000  0.000  0.000  0.000  0.000
    9  0.000  0.000  0.014  0.000  0.000  0.000  0.000  0.000  0.000  0.000  0.000  0.000  0.000  0.000  0.000  0.000  0.014
   10  0.000  0.000  0.014  0.000  0.000  0.000  0.000  0.000  0.000  0.000  0.000  0.000  0.000  0.000  0.000  0.000  0.014
   11  0.000  0.000  0.014  0.000  0.000  0.000  0.000  0.000  0.000  0.000  0.000  0.000  0.000  0.000  0.000  0.000  0.014
   12  0.000  0.000  0.014  0.000  0.000  0.000  0.000  0.000  0.000  0.000  0.000  0.000  0.000  0.000  0.000  0.000  0.014
   13  0.000  0.000  0.040  0.000  0.000  0.000  0.000  0.000  0.000  0.000  0.000  0.000  0.000  0.000  0.000  0.000  0.040
   14  0.000  0.000  0.040  0.000  0.000  0.000  0.000  0.000  0.000  0.000  0.000  0.000  0.000  0.000  0.000  0.000  0.040
   15  0.000  0.000  0.040  0.000  0.000  0.000  0.000  0.000  0.000  0.000  0.000  0.000  0.000  0.000  0.000  0.000  0.040
   16  0.000  0.000  0.040  0.000  0.000  0.000  0.000  0.000  0.000  0.000  0.000  0.000  0.000  0.000  0.000  0.000  0.040
   17  0.000  0.000  0.040  0.000  0.000  0.000  0.000  0.000  0.000  0.000  0.000  0.000  0.000  0.000  0.000  0.000  0.040
   18  0.000  0.000  0.040  0.000  0.000  0.000  0.000  0.000  0.000  0.000  0.000  0.000  0.000  0.000  0.000  0.000  0.040
   19  0.000  0.000  0.040  0.000  0.000  0.000  0.000  0.000  0.000  0.000  0.000  0.000  0.000  0.000  0.000  0.000  0.040
   20  0.000  0.000  0.040  0.000  0.000  0.000  0.000  0.000  0.000  0.000  0.000  0.000  0.000  0.000  0.000  0.000  0.040
   21  0.000  0.000  0.033  0.002  0.000  0.000  0.000  0.000  0.000  0.000  0.000  0.000  0.000  0.000  0.000  0.000  0.035
   22  0.000  0.000  0.033  0.002  0.000  0.000  0.000  0.000  0.000  0.000  0.000  0.000  0.000  0.000  0.000  0.000  0.035
   23  0.000  0.000  0.033  0.002  0.000  0.000  0.000  0.000  0.000  0.000  0.000  0.000  0.000  0.000  0.000  0.000  0.035
   24  0.000  0.000  0.033  0.002  0.000  0.000  0.000  0.000  0.000  0.000  0.000  0.000  0.000  0.000  0.000  0.000  0.035
   25  0.000  0.000  0.027  0.001  0.000  0.000  0.000  0.000  0.000  0.000  0.000  0.000  0.000  0.000  0.000  0.000  0.028
   26  0.000  0.000  0.027  0.001  0.000  0.000  0.000  0.000  0.000  0.000  0.000  0.000  0.000  0.000  0.000  0.000  0.028
   27  0.000  0.000  0.027  0.001  0.000  0.000  0.000  0.000  0.000  0.000  0.000  0.000  0.000  0.000  0.000  0.000  0.028
   28  0.000  0.000  0.027  0.001  0.000  0.000  0.000  0.000  0.000  0.000  0.000  0.000  0.000  0.000  0.000  0.000  0.028
   29  0.000  0.000  0.002  0.000  0.000  0.000  0.000  0.000  0.000  0.000  0.000  0.000  0.000  0.000  0.000  0.001  0.004
   30  0.000  0.000  0.002  0.000  0.000  0.000  0.000  0.000  0.000  0.000  0.000  0.000  0.000  0.000  0.000  0.001  0.004
   31  0.000  0.000  0.002  0.000  0.000  0.000  0.000  0.000  0.000  0.000  0.000  0.000  0.000  0.000  0.000  0.001  0.004
   32  0.000  0.000  0.002  0.000  0.000  0.000  0.000  0.000  0.000  0.000  0.000  0.000  0.000  0.000  0.000  0.001  0.004
tot    0.000  0.001  0.625  0.013  0.000  0.000  0.002  0.000  0.000  0.000  0.000  0.000  0.000  0.001  0.000  0.004  0.648
```

In LAK, on a 4×3×2 mesh, the highest filled level is at 0.1817 eV. The settings and the last cycles are below, and then, as a sample of VASP's projections, those of the highest filled band at the first k-point. The atoms are 8 K, 20 Br, 4 Lu, in that order.

```
ENCUT = 500
ISMEAR = 0
SIGMA = 0.03
METAGGA = LAK
LORBIT = 1
RWIGS = 1.45 1.2 1.45

       N       E                     dE             d eps       ncg     rms          rms(c)
DAV:   6     0.500253656864E+03   -0.57586E-03   -0.34190E-03  7180   0.173E-01    0.575E-02
DAV:   7     0.500253685208E+03    0.28345E-04   -0.29335E-04  5725   0.661E-02
   1 F= 0.50025369E+03 E0= 0.50025369E+03  d E =-.245834E-22

band   156 # energy    0.14078499 # occ.  2.00000000
ion      s     py     pz     px    dxy    dyz    dz2    dxz  x2-y2  fy3x2   fxyz   fyz2    fz3   fxz2   fzx2    fx3    tot
    1  0.000  0.000  0.000  0.000  0.000  0.000  0.000  0.000  0.000  0.000  0.000  0.000  0.000  0.000  0.000  0.000  0.000
    2  0.000  0.000  0.000  0.000  0.000  0.000  0.000  0.000  0.000  0.000  0.000  0.000  0.000  0.000  0.000  0.000  0.000
    3  0.000  0.000  0.000  0.000  0.000  0.000  0.000  0.000  0.000  0.000  0.000  0.000  0.000  0.000  0.000  0.000  0.000
    4  0.000  0.000  0.000  0.000  0.000  0.000  0.000  0.000  0.000  0.000  0.000  0.000  0.000  0.000  0.000  0.000  0.000
    5  0.000  0.000  0.000  0.000  0.000  0.000  0.000  0.000  0.000  0.000  0.000  0.000  0.000  0.000  0.000  0.000  0.000
    6  0.000  0.000  0.000  0.000  0.000  0.000  0.000  0.000  0.000  0.000  0.000  0.000  0.000  0.000  0.000  0.000  0.000
    7  0.000  0.000  0.000  0.000  0.000  0.000  0.000  0.000  0.000  0.000  0.000  0.000  0.000  0.000  0.000  0.000  0.000
    8  0.000  0.000  0.000  0.000  0.000  0.000  0.000  0.000  0.000  0.000  0.000  0.000  0.000  0.000  0.000  0.000  0.000
    9  0.000  0.000  0.013  0.000  0.000  0.000  0.000  0.000  0.000  0.000  0.000  0.000  0.000  0.000  0.000  0.000  0.013
   10  0.000  0.000  0.013  0.000  0.000  0.000  0.000  0.000  0.000  0.000  0.000  0.000  0.000  0.000  0.000  0.000  0.013
   11  0.000  0.000  0.013  0.000  0.000  0.000  0.000  0.000  0.000  0.000  0.000  0.000  0.000  0.000  0.000  0.000  0.013
   12  0.000  0.000  0.013  0.000  0.000  0.000  0.000  0.000  0.000  0.000  0.000  0.000  0.000  0.000  0.000  0.000  0.013
   13  0.000  0.000  0.040  0.000  0.000  0.000  0.000  0.000  0.000  0.000  0.000  0.000  0.000  0.000  0.000  0.000  0.040
   14  0.000  0.000  0.040  0.000  0.000  0.000  0.000  0.000  0.000  0.000  0.000  0.000  0.000  0.000  0.000  0.000  0.040
   15  0.000  0.000  0.040  0.000  0.000  0.000  0.000  0.000  0.000  0.000  0.000  0.000  0.000  0.000  0.000  0.000  0.040
   16  0.000  0.000  0.040  0.000  0.000  0.000  0.000  0.000  0.000  0.000  0.000  0.000  0.000  0.000  0.000  0.000  0.040
   17  0.000  0.000  0.040  0.000  0.000  0.000  0.000  0.000  0.000  0.000  0.000  0.000  0.000  0.000  0.000  0.000  0.040
   18  0.000  0.000  0.040  0.000  0.000  0.000  0.000  0.000  0.000  0.000  0.000  0.000  0.000  0.000  0.000  0.000  0.040
   19  0.000  0.000  0.040  0.000  0.000  0.000  0.000  0.000  0.000  0.000  0.000  0.000  0.000  0.000  0.000  0.000  0.040
   20  0.000  0.000  0.040  0.000  0.000  0.000  0.000  0.000  0.000  0.000  0.000  0.000  0.000  0.000  0.000  0.000  0.040
   21  0.000  0.000  0.033  0.002  0.000  0.000  0.000  0.000  0.000  0.000  0.000  0.000  0.000  0.000  0.000  0.000  0.036
   22  0.000  0.000  0.033  0.002  0.000  0.000  0.000  0.000  0.000  0.000  0.000  0.000  0.000  0.000  0.000  0.000  0.036
   23  0.000  0.000  0.033  0.002  0.000  0.000  0.000  0.000  0.000  0.000  0.000  0.000  0.000  0.000  0.000  0.000  0.036
   24  0.000  0.000  0.033  0.002  0.000  0.000  0.000  0.000  0.000  0.000  0.000  0.000  0.000  0.000  0.000  0.000  0.036
   25  0.000  0.000  0.027  0.001  0.000  0.000  0.000  0.000  0.000  0.000  0.000  0.000  0.000  0.000  0.000  0.000  0.028
   26  0.000  0.000  0.027  0.001  0.000  0.000  0.000  0.000  0.000  0.000  0.000  0.000  0.000  0.000  0.000  0.000  0.028
   27  0.000  0.000  0.027  0.001  0.000  0.000  0.000  0.000  0.000  0.000  0.000  0.000  0.000  0.000  0.000  0.000  0.028
   28  0.000  0.000  0.027  0.001  0.000  0.000  0.000  0.000  0.000  0.000  0.000  0.000  0.000  0.000  0.000  0.000  0.028
   29  0.000  0.000  0.002  0.000  0.000  0.000  0.000  0.000  0.000  0.000  0.000  0.000  0.000  0.000  0.000  0.001  0.004
   30  0.000  0.000  0.002  0.000  0.000  0.000  0.000  0.000  0.000  0.000  0.000  0.000  0.000  0.000  0.000  0.001  0.004
   31  0.000  0.000  0.002  0.000  0.000  0.000  0.000  0.000  0.000  0.000  0.000  0.000  0.000  0.000  0.000  0.001  0.004
   32  0.000  0.000  0.002  0.000  0.000  0.000  0.000  0.000  0.000  0.000  0.000  0.000  0.000  0.000  0.000  0.001  0.004
tot    0.000  0.001  0.621  0.014  0.000  0.000  0.002  0.000  0.000  0.000  0.000  0.000  0.000  0.001  0.000  0.004  0.645
```

The filled states of r²SCAN, per eV and atom, summed from VASP's projections with a Gaussian of standard deviation 0.15 eV, and the two spectra in barns per eV and atom, are below. Rows with next to no filled states are left out.

| Binding energy (eV) | K s | K p | K d | Br s | Br p | Lu s | Lu p | Lu d | Lu f | At 1.5 keV | At 6 keV |
| --- | --- | --- | --- | --- | --- | --- | --- | --- | --- | --- | --- |
| -0.4 | 0.000 | 0.000 | 0.000 | 0.000 | 0.005 | 0.000 | 0.000 | 0.000 | 0.000 | 87.4 | 2.34 |
| -0.2 | 0.000 | 0.000 | 0.001 | 0.000 | 0.115 | 0.000 | 0.000 | 0.001 | 0.001 | 303 | 8.09 |
| 0.0 | 0.000 | 0.002 | 0.003 | 0.001 | 0.530 | 0.000 | 0.002 | 0.006 | 0.003 | 657 | 17.5 |
| 0.2 | 0.000 | 0.003 | 0.005 | 0.001 | 0.812 | 0.000 | 0.003 | 0.011 | 0.005 | 996 | 26.4 |
| 0.4 | 0.001 | 0.004 | 0.006 | 0.001 | 0.945 | 0.000 | 0.004 | 0.016 | 0.008 | 1200 | 31.6 |
| 0.6 | 0.001 | 0.005 | 0.006 | 0.002 | 0.947 | 0.001 | 0.003 | 0.022 | 0.010 | 1250 | 32.7 |
| 0.8 | 0.001 | 0.006 | 0.005 | 0.002 | 0.861 | 0.001 | 0.003 | 0.023 | 0.011 | 1190 | 31.1 |
| 1.0 | 0.001 | 0.007 | 0.005 | 0.002 | 0.770 | 0.001 | 0.004 | 0.022 | 0.010 | 1070 | 28 |
| 1.2 | 0.002 | 0.007 | 0.003 | 0.002 | 0.633 | 0.001 | 0.005 | 0.020 | 0.009 | 956 | 25 |
| 1.4 | 0.003 | 0.006 | 0.002 | 0.003 | 0.592 | 0.001 | 0.007 | 0.022 | 0.009 | 868 | 22.9 |
| 1.6 | 0.002 | 0.005 | 0.002 | 0.004 | 0.540 | 0.001 | 0.007 | 0.028 | 0.008 | 814 | 21.6 |
| 1.8 | 0.002 | 0.004 | 0.002 | 0.005 | 0.519 | 0.002 | 0.008 | 0.031 | 0.006 | 790 | 21.3 |
| 2.0 | 0.002 | 0.005 | 0.002 | 0.005 | 0.527 | 0.002 | 0.008 | 0.031 | 0.005 | 804 | 21.8 |
| 2.2 | 0.002 | 0.006 | 0.002 | 0.005 | 0.609 | 0.004 | 0.010 | 0.033 | 0.006 | 815 | 22.2 |
| 2.4 | 0.002 | 0.005 | 0.002 | 0.004 | 0.568 | 0.003 | 0.011 | 0.031 | 0.006 | 731 | 19.9 |
| 2.6 | 0.001 | 0.002 | 0.001 | 0.002 | 0.340 | 0.003 | 0.008 | 0.019 | 0.005 | 545 | 14.9 |
| 2.8 | 0.000 | 0.001 | 0.000 | 0.004 | 0.182 | 0.010 | 0.003 | 0.007 | 0.005 | 393 | 10.3 |
| 3.0 | 0.000 | 0.001 | 0.000 | 0.004 | 0.160 | 0.016 | 0.001 | 0.003 | 0.007 | 534 | 9.12 |
| 3.2 | 0.000 | 0.000 | 0.000 | 0.004 | 0.145 | 0.017 | 0.001 | 0.002 | 0.017 | 2020 | 15.9 |
| 3.4 | 0.000 | 0.000 | 0.000 | 0.002 | 0.082 | 0.011 | 0.000 | 0.001 | 0.319 | 7210 | 42.4 |
| 3.6 | 0.000 | 0.000 | 0.000 | 0.000 | 0.033 | 0.003 | 0.000 | 0.000 | 2.782 | 15200 | 84.3 |
| 3.8 | 0.000 | 0.000 | 0.000 | 0.000 | 0.029 | 0.001 | 0.000 | 0.000 | 4.302 | 17700 | 96.6 |
| 4.0 | 0.000 | 0.000 | 0.000 | 0.000 | 0.008 | 0.000 | 0.000 | 0.000 | 1.145 | 11100 | 60.7 |
| 4.2 | 0.000 | 0.000 | 0.000 | 0.000 | 0.000 | 0.000 | 0.000 | 0.000 | 0.052 | 3790 | 20.7 |
| 11.2 | 0.000 | 0.002 | 0.000 | 0.000 | 0.000 | 0.000 | 0.000 | 0.000 | 0.000 | 104 | 1.5 |
| 11.4 | 0.000 | 0.102 | 0.000 | 0.005 | 0.000 | 0.000 | 0.000 | 0.000 | 0.000 | 485 | 6.82 |
| 11.6 | 0.000 | 1.289 | 0.000 | 0.041 | 0.001 | 0.000 | 0.000 | 0.000 | 0.000 | 1250 | 17.2 |
| 11.8 | 0.000 | 3.411 | 0.000 | 0.072 | 0.002 | 0.000 | 0.000 | 0.000 | 0.000 | 1780 | 23.9 |
| 12.0 | 0.000 | 1.816 | 0.000 | 0.025 | 0.001 | 0.000 | 0.000 | 0.000 | 0.000 | 1400 | 18.5 |
| 12.2 | 0.000 | 0.184 | 0.000 | 0.002 | 0.000 | 0.000 | 0.000 | 0.000 | 0.000 | 606 | 7.9 |
| 12.4 | 0.000 | 0.003 | 0.000 | 0.000 | 0.000 | 0.000 | 0.000 | 0.000 | 0.000 | 148 | 2.05 |
| 12.8 | 0.000 | 0.001 | 0.000 | 0.015 | 0.000 | 0.000 | 0.000 | 0.000 | 0.000 | 165 | 9.7 |
| 13.0 | 0.000 | 0.009 | 0.000 | 0.215 | 0.000 | 0.000 | 0.000 | 0.001 | 0.000 | 526 | 31.1 |
| 13.2 | 0.000 | 0.029 | 0.000 | 0.754 | 0.000 | 0.000 | 0.002 | 0.002 | 0.000 | 1090 | 64.3 |
| 13.4 | 0.000 | 0.042 | 0.000 | 1.259 | 0.000 | 0.000 | 0.005 | 0.004 | 0.001 | 1520 | 90.2 |
| 13.6 | 0.000 | 0.038 | 0.000 | 1.214 | 0.000 | 0.001 | 0.006 | 0.003 | 0.001 | 1480 | 88 |
| 13.8 | 0.000 | 0.018 | 0.000 | 0.614 | 0.000 | 0.002 | 0.003 | 0.001 | 0.000 | 1040 | 61.8 |
| 14.0 | 0.000 | 0.007 | 0.000 | 0.321 | 0.001 | 0.002 | 0.001 | 0.000 | 0.000 | 565 | 33.6 |
| 14.2 | 0.000 | 0.002 | 0.000 | 0.106 | 0.000 | 0.001 | 0.000 | 0.000 | 0.000 | 245 | 14.6 |
| 14.4 | 0.000 | 0.000 | 0.000 | 0.009 | 0.000 | 0.000 | 0.000 | 0.000 | 0.000 | 76.7 | 4.59 |
| 26.2 | 0.000 | 0.000 | 0.000 | 0.000 | 0.000 | 0.000 | 0.025 | 0.000 | 0.000 | 539 | 34.8 |
| 26.4 | 0.000 | 0.000 | 0.000 | 0.000 | 0.000 | 0.000 | 0.499 | 0.000 | 0.000 | 1560 | 101 |
| 26.6 | 0.000 | 0.000 | 0.000 | 0.002 | 0.001 | 0.000 | 1.793 | 0.000 | 0.000 | 2440 | 158 |
| 26.8 | 0.000 | 0.000 | 0.000 | 0.001 | 0.000 | 0.000 | 1.138 | 0.000 | 0.000 | 2080 | 134 |
| 27.0 | 0.000 | 0.000 | 0.000 | 0.000 | 0.000 | 0.000 | 0.128 | 0.000 | 0.000 | 964 | 62.2 |
| 27.2 | 0.000 | 0.000 | 0.000 | 0.000 | 0.000 | 0.000 | 0.003 | 0.000 | 0.000 | 242 | 15.6 |
| 28.6 | 0.003 | 0.000 | 0.000 | 0.000 | 0.000 | 0.000 | 0.000 | 0.000 | 0.000 | 176 | 7.02 |
| 28.8 | 0.130 | 0.000 | 0.000 | 0.000 | 0.000 | 0.000 | 0.000 | 0.000 | 0.000 | 642 | 25.5 |
| 29.0 | 0.915 | 0.000 | 0.000 | 0.000 | 0.000 | 0.000 | 0.000 | 0.000 | 0.000 | 1260 | 50.2 |
| 29.2 | 1.088 | 0.000 | 0.000 | 0.000 | 0.000 | 0.000 | 0.000 | 0.000 | 0.000 | 1340 | 53.4 |
| 29.4 | 0.219 | 0.000 | 0.000 | 0.000 | 0.000 | 0.000 | 0.000 | 0.000 | 0.000 | 770 | 30.6 |
| 29.6 | 0.007 | 0.000 | 0.000 | 0.000 | 0.000 | 0.000 | 0.000 | 0.000 | 0.000 | 238 | 9.48 |

The peaks at 1.5 keV are below. A peak's place in LAK is the energy that has the same share of the electrons above it.

| Phase | Binding energy (eV) | In LAK (eV) | Height (b/eV per atom) | Made of |
| --- | --- | --- | --- | --- |
| K2LuBr5 | 0.6 ± <0.1 | 0.6 | 1250 | Br p 92% |
| K2LuBr5 | 3.7 ± 0.1 | 3.8 | 17700 | Lu f 100% |
| K2LuBr5 | 11.8 ± 0.1 | 11.9 | 1780 | K p 96% |
| K2LuBr5 | 13.5 ± <0.1 | 13.5 | 1570 | Br s 97% |
| K2LuBr5 | 26.6 ± 0.1 | 26.5 | 2440 | Lu p 100% |
| K2LuBr5 | 29.1 ± 0.4 | 29.5 | 1410 | K s 100% |

## LuBr3, a competing phase

In r²SCAN, on a 4×5×5 mesh, the highest filled level is at -1.1357 eV. The settings and the last cycles are below, and then, as a sample of VASP's projections, those of the highest filled band at the first k-point. The atoms are 6 Br, 2 Lu, in that order.

```
ENCUT = 500
ISMEAR = 0
SIGMA = 0.03
METAGGA = R2SCAN
LORBIT = 1
RWIGS = 1.2 1.45

       N       E                     dE             d eps       ncg     rms          rms(c)
DAV:   7    -0.172413369498E+03   -0.61226E-04   -0.32545E-05  3966   0.396E-02    0.620E-03
DAV:   8    -0.172413375734E+03   -0.62365E-05   -0.11514E-05  2552   0.578E-02
   1 F= -.17241338E+03 E0= -.17241338E+03  d E =-.545063E-26

band    46 # energy   -1.13568497 # occ.  2.00000000
ion      s     py     pz     px    dxy    dyz    dz2    dxz  x2-y2  fy3x2   fxyz   fyz2    fz3   fxz2   fzx2    fx3    tot
    1  0.000  0.001  0.114  0.000  0.000  0.000  0.000  0.000  0.000  0.000  0.000  0.000  0.000  0.000  0.000  0.000  0.116
    2  0.000  0.001  0.114  0.000  0.000  0.000  0.000  0.000  0.000  0.000  0.000  0.000  0.000  0.000  0.000  0.000  0.116
    3  0.000  0.000  0.084  0.005  0.000  0.000  0.000  0.000  0.000  0.000  0.000  0.000  0.000  0.000  0.000  0.000  0.089
    4  0.000  0.000  0.084  0.005  0.000  0.000  0.000  0.000  0.000  0.000  0.000  0.000  0.000  0.000  0.000  0.000  0.089
    5  0.000  0.001  0.114  0.000  0.000  0.000  0.000  0.000  0.000  0.000  0.000  0.000  0.000  0.000  0.000  0.000  0.116
    6  0.000  0.001  0.114  0.000  0.000  0.000  0.000  0.000  0.000  0.000  0.000  0.000  0.000  0.000  0.000  0.000  0.116
    7  0.000  0.000  0.002  0.000  0.000  0.000  0.000  0.000  0.000  0.000  0.000  0.000  0.005  0.000  0.000  0.008  0.015
    8  0.000  0.000  0.002  0.000  0.000  0.000  0.000  0.000  0.000  0.000  0.000  0.000  0.005  0.000  0.000  0.008  0.015
tot    0.001  0.004  0.629  0.009  0.000  0.000  0.000  0.000  0.000  0.000  0.000  0.000  0.011  0.000  0.000  0.015  0.670
```

In LAK, on a 4×5×5 mesh, the highest filled level is at -1.1113 eV. The settings and the last cycles are below, and then, as a sample of VASP's projections, those of the highest filled band at the first k-point. The atoms are 6 Br, 2 Lu, in that order.

```
ENCUT = 500
ISMEAR = 0
SIGMA = 0.03
METAGGA = LAK
LORBIT = 1
RWIGS = 1.2 1.45

       N       E                     dE             d eps       ncg     rms          rms(c)
DAV:   7     0.197012386345E+03   -0.90985E-04   -0.92696E-05  4608   0.614E-02    0.612E-03
DAV:   8     0.197012383823E+03   -0.25218E-05   -0.50884E-06  2592   0.383E-02
   1 F= 0.19701238E+03 E0= 0.19701238E+03  d E =-.716776E-11

band    46 # energy   -1.11132264 # occ.  1.99999999
ion      s     py     pz     px    dxy    dyz    dz2    dxz  x2-y2  fy3x2   fxyz   fyz2    fz3   fxz2   fzx2    fx3    tot
    1  0.000  0.001  0.114  0.000  0.000  0.000  0.000  0.000  0.000  0.000  0.000  0.000  0.000  0.000  0.000  0.000  0.115
    2  0.000  0.001  0.114  0.000  0.000  0.000  0.000  0.000  0.000  0.000  0.000  0.000  0.000  0.000  0.000  0.000  0.115
    3  0.000  0.000  0.083  0.005  0.000  0.000  0.000  0.000  0.000  0.000  0.000  0.000  0.000  0.000  0.000  0.000  0.088
    4  0.000  0.000  0.083  0.005  0.000  0.000  0.000  0.000  0.000  0.000  0.000  0.000  0.000  0.000  0.000  0.000  0.088
    5  0.000  0.001  0.114  0.000  0.000  0.000  0.000  0.000  0.000  0.000  0.000  0.000  0.000  0.000  0.000  0.000  0.115
    6  0.000  0.001  0.114  0.000  0.000  0.000  0.000  0.000  0.000  0.000  0.000  0.000  0.000  0.000  0.000  0.000  0.115
    7  0.000  0.000  0.002  0.000  0.000  0.000  0.000  0.000  0.000  0.000  0.000  0.000  0.005  0.000  0.000  0.007  0.015
    8  0.000  0.000  0.002  0.000  0.000  0.000  0.000  0.000  0.000  0.000  0.000  0.000  0.005  0.000  0.000  0.007  0.015
tot    0.001  0.004  0.624  0.010  0.000  0.000  0.001  0.000  0.000  0.000  0.000  0.000  0.011  0.000  0.000  0.015  0.666
```

The filled states of r²SCAN, per eV and atom, summed from VASP's projections with a Gaussian of standard deviation 0.15 eV, and the two spectra in barns per eV and atom, are below. Rows with next to no filled states are left out.

| Binding energy (eV) | Br s | Br p | Br d | Lu s | Lu p | Lu d | Lu f | At 1.5 keV | At 6 keV |
| --- | --- | --- | --- | --- | --- | --- | --- | --- | --- |
| -0.2 | 0.000 | 0.023 | 0.000 | 0.000 | 0.000 | 0.000 | 0.001 | 165 | 4.08 |
| 0.0 | 0.000 | 0.216 | 0.000 | 0.000 | 0.001 | 0.002 | 0.006 | 505 | 12.6 |
| 0.2 | 0.001 | 0.743 | 0.001 | 0.000 | 0.005 | 0.009 | 0.019 | 1020 | 25.5 |
| 0.4 | 0.002 | 1.159 | 0.001 | 0.001 | 0.009 | 0.017 | 0.027 | 1450 | 36.3 |
| 0.6 | 0.003 | 1.133 | 0.002 | 0.001 | 0.013 | 0.022 | 0.030 | 1590 | 40 |
| 0.8 | 0.004 | 0.998 | 0.002 | 0.001 | 0.016 | 0.028 | 0.030 | 1530 | 38.4 |
| 1.0 | 0.004 | 0.884 | 0.002 | 0.002 | 0.017 | 0.035 | 0.030 | 1390 | 35 |
| 1.2 | 0.005 | 0.756 | 0.002 | 0.002 | 0.015 | 0.043 | 0.026 | 1260 | 32 |
| 1.4 | 0.005 | 0.687 | 0.002 | 0.002 | 0.014 | 0.058 | 0.020 | 1220 | 31.3 |
| 1.6 | 0.005 | 0.771 | 0.003 | 0.002 | 0.016 | 0.091 | 0.018 | 1290 | 33.7 |
| 1.8 | 0.006 | 0.937 | 0.005 | 0.003 | 0.020 | 0.126 | 0.017 | 1370 | 36.4 |
| 2.0 | 0.005 | 0.839 | 0.004 | 0.002 | 0.025 | 0.094 | 0.017 | 1350 | 36 |
| 2.2 | 0.004 | 0.818 | 0.003 | 0.002 | 0.028 | 0.074 | 0.018 | 1200 | 32 |
| 2.4 | 0.003 | 0.600 | 0.002 | 0.004 | 0.020 | 0.054 | 0.013 | 951 | 25.1 |
| 2.6 | 0.007 | 0.266 | 0.001 | 0.017 | 0.005 | 0.018 | 0.016 | 825 | 19.3 |
| 2.8 | 0.013 | 0.320 | 0.001 | 0.042 | 0.001 | 0.012 | 0.037 | 1650 | 21.8 |
| 3.0 | 0.010 | 0.348 | 0.002 | 0.049 | 0.001 | 0.011 | 0.099 | 6390 | 46.2 |
| 3.2 | 0.004 | 0.195 | 0.001 | 0.027 | 0.000 | 0.005 | 1.494 | 19300 | 113 |
| 3.4 | 0.002 | 0.100 | 0.000 | 0.008 | 0.001 | 0.002 | 7.546 | 33700 | 188 |
| 3.6 | 0.001 | 0.079 | 0.000 | 0.004 | 0.001 | 0.001 | 6.863 | 32500 | 179 |
| 3.8 | 0.000 | 0.015 | 0.000 | 0.001 | 0.000 | 0.000 | 1.108 | 17100 | 93.6 |
| 4.0 | 0.000 | 0.000 | 0.000 | 0.000 | 0.000 | 0.000 | 0.032 | 4870 | 26.7 |
| 13.0 | 0.009 | 0.000 | 0.000 | 0.000 | 0.000 | 0.000 | 0.000 | 266 | 15.9 |
| 13.2 | 0.268 | 0.000 | 0.000 | 0.000 | 0.003 | 0.001 | 0.001 | 956 | 57.1 |
| 13.4 | 1.644 | 0.003 | 0.000 | 0.001 | 0.017 | 0.011 | 0.003 | 1940 | 116 |
| 13.6 | 2.193 | 0.004 | 0.000 | 0.004 | 0.020 | 0.016 | 0.003 | 2280 | 136 |
| 13.8 | 0.977 | 0.003 | 0.000 | 0.007 | 0.007 | 0.005 | 0.001 | 1650 | 98.9 |
| 14.0 | 0.383 | 0.001 | 0.000 | 0.006 | 0.001 | 0.001 | 0.000 | 812 | 48.8 |
| 14.2 | 0.087 | 0.000 | 0.000 | 0.001 | 0.000 | 0.000 | 0.000 | 294 | 17.7 |
| 14.4 | 0.006 | 0.000 | 0.000 | 0.000 | 0.000 | 0.000 | 0.000 | 76.8 | 4.63 |
| 25.8 | 0.000 | 0.000 | 0.000 | 0.000 | 0.001 | 0.000 | 0.000 | 291 | 18.8 |
| 26.0 | 0.000 | 0.000 | 0.000 | 0.000 | 0.099 | 0.000 | 0.000 | 1380 | 89.1 |
| 26.2 | 0.002 | 0.001 | 0.000 | 0.000 | 1.451 | 0.000 | 0.000 | 3550 | 229 |
| 26.4 | 0.006 | 0.003 | 0.000 | 0.000 | 3.754 | 0.000 | 0.000 | 4970 | 320 |
| 26.6 | 0.003 | 0.002 | 0.000 | 0.000 | 1.713 | 0.000 | 0.000 | 3770 | 243 |
| 26.8 | 0.000 | 0.000 | 0.000 | 0.000 | 0.138 | 0.000 | 0.000 | 1550 | 100 |
| 27.0 | 0.000 | 0.000 | 0.000 | 0.000 | 0.002 | 0.000 | 0.000 | 347 | 22.4 |

The peaks at 1.5 keV are below. A peak's place in LAK is the energy that has the same share of the electrons above it.

| Phase | Binding energy (eV) | In LAK (eV) | Height (b/eV per atom) | Made of |
| --- | --- | --- | --- | --- |
| LuBr3 | 0.6 ± <0.1 | 0.6 | 1590 | Br p 85%, Lu f 12% |
| LuBr3 | 1.9 ± <0.1 | 1.9 | 1370 | Br p 79% |
| LuBr3 | 3.5 ± 0.1 | 3.6 | 35700 | Lu f 100% |
| LuBr3 | 13.6 ± <0.1 | 13.6 | 2280 | Br s 97% |
| LuBr3 | 26.4 ± 0.1 | 26.3 | 4970 | Lu p 100% |

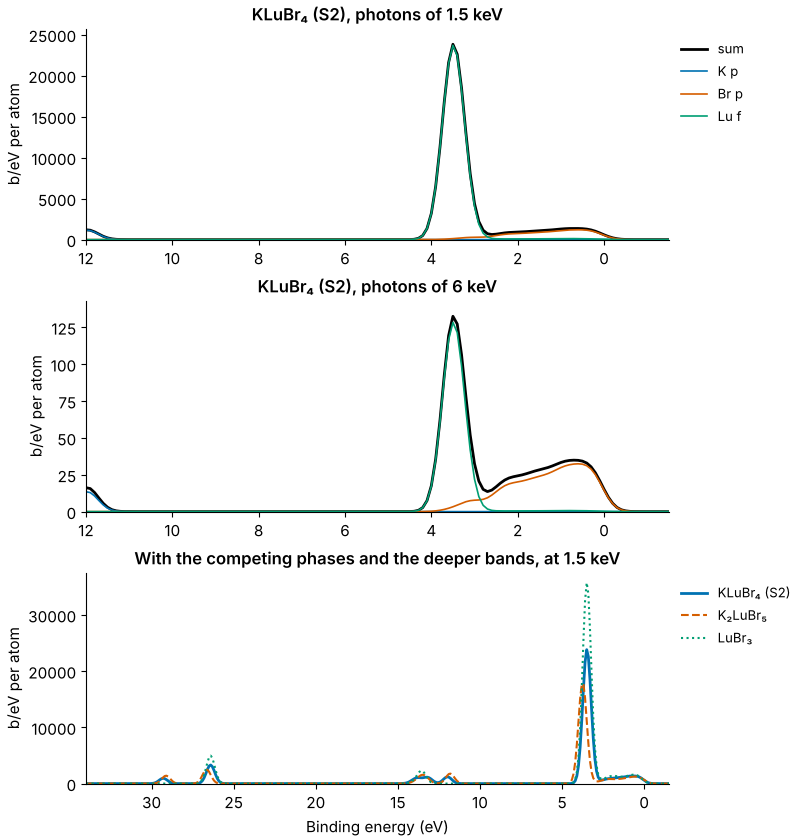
The valence photoemission of KLuBr4 (S2) in r²SCAN without spin–orbit coupling, by orbital at two photon energies, and beside its competing phases. Each crystal's energies are counted from its own valence top, or Fermi level if it has no gap, and lines are drawn 0.6 eV wide. The first two panels are scaled to the upper band, so a deeper peak may run off them.

## Wall times

Each is the whole time from the start to the converged result. Like runs can differ several times over from one machine to another.

```
VASP, r²SCAN, valence states, KLuBr4 (S2), 24 atoms, 500 eV, 4×4×2 k-points: 7.2 min on 60 virtual CPU cores (AMD EPYC)
VASP, LAK, valence states, KLuBr4 (S2), 24 atoms, 500 eV, 4×4×2 k-points: 5.0 min on 60 virtual CPU cores (Intel(R) Xeon(R) Processor)
VASP, r²SCAN, valence states, K2LuBr5, 32 atoms, 500 eV, 4×3×2 k-points: 3.8 min on 60 virtual CPU cores (Intel(R) Xeon(R) Processor)
VASP, LAK, valence states, K2LuBr5, 32 atoms, 500 eV, 4×3×2 k-points: 3.1 min on 60 virtual CPU cores (Intel(R) Xeon(R) Processor)
VASP, r²SCAN, valence states, LuBr3, 8 atoms, 500 eV, 4×5×5 k-points: 1.1 min on 16 virtual CPU cores (Intel(R) Xeon(R) Processor)
VASP, LAK, valence states, LuBr3, 8 atoms, 500 eV, 4×5×5 k-points: 1.2 min on 16 virtual CPU cores (AMD EPYC)
```
